# The electronic structure of Si3Sn2Se9O, state by state (part 2 of 3)

The nominal charges in Si3Sn2Se9O are Si +4, Sn +4, Se -2 and O -2. A search with a learned interatomic potential found its low states, of which a few were chosen to stand for the rest. The states were relaxed in DFT (VASP 6.6.1, r²SCAN+rVV10, PAW, a cutoff of 600 eV, no spin-orbit coupling and no U), keeping their symmetry. They were picked by the potential's energies, as the lowest states of the close polymorphs and of some unlike ones, with samples of the orderings, so some low states are left out. The relaxations used a coarser k-mesh than the final energies and bands. A structure is given by its space group, its conventional cell in Å and degrees, and one atom of each site, with its Wyckoff position and fractional coordinates. Wave vectors and meshes refer to the primitive cell that was calculated, which isn't always the one printed. An atom's neighbours are those within 1.2 times the distance of its nearest, with each distance scaled by the two atoms' covalent radii, and any within the sum of those radii.

F1-80, an ordering of polymorph F1, has 45 atoms in the cell that was calculated.
Its relaxation, from the learned potential's structure, with the volume in Å³/atom, the pressure in GPa, the largest force in eV/Å and the energy in meV/atom above the last step's:
27.027 +8.47 18.946 +715.39
26.489 +8.96 19.140 +705.03
26.116 +8.76 18.476 +612.46
25.819 +8.80 17.912 +527.82
25.744 +8.50 16.979 +453.86
25.786 +8.03 15.637 +372.40
25.894 +7.40 14.233 +307.77
26.213 +6.14 12.012 +226.93
26.593 +5.15 10.356 +173.76
26.684 +4.72 9.062 +135.35
26.920 +3.83 7.667 +97.43
27.265 +3.08 6.455 +73.14
27.479 +2.49 5.362 +52.93
27.690 +1.90 4.261 +34.98
28.005 +1.13 3.061 +21.48
28.264 +0.61 3.281 +14.14
28.506 +0.23 1.558 +11.36
28.606 -0.29 1.073 +8.45
28.503 -0.16 0.846 +6.63
28.221 +0.32 1.279 +6.97
28.147 +0.01 0.845 +5.03
28.008 +0.34 0.912 +3.80
27.991 +0.08 0.951 +4.56
27.927 +0.12 0.800 +2.80
27.890 -0.12 0.654 +2.05
27.692 +0.04 0.630 +1.68
27.652 +0.11 0.404 +1.21
27.590 +0.09 0.284 +0.75
27.520 +0.01 0.210 +0.54
27.475 +0.01 0.217 +0.36
27.461 +0.06 0.226 +0.25
27.423 +0.03 0.160 +0.22
27.437 +0.01 0.158 +0.13
27.407 +0.03 0.153 +0.10
27.408 +0.02 0.096 +0.07
27.420 +0.03 0.098 +0.05
27.401 +0.02 0.094 +0.03
27.390 +0.03 0.060 +0.02
27.400 +0.03 0.043 +0.01
27.401 +0.03 0.030 0.00
Relaxed:
P1; a 4.766, b 15.423, c 18.436, α 112.5, β 91.8, γ 98.3
Si 0.398 0.419 0.489
Si 0.737 0.997 0.321
Si 0.039 0.575 0.542
Si 0.440 0.378 0.125
Si 0.335 0.171 0.050
Si 0.770 0.038 0.004
Si 0.636 0.787 0.255
Si 0.452 0.412 0.804
Si 0.345 0.205 0.728
Sn 0.746 0.004 0.655
Sn 0.175 0.850 0.943
Sn 0.045 0.612 0.872
Sn 0.326 0.199 0.396
Sn 0.644 0.766 0.582
Sn 0.035 0.584 0.193
Se 0.523 0.946 0.886
Se 0.971 0.890 0.700
Se 0.848 0.729 0.824
Se 0.298 0.687 0.652
Se 0.271 0.507 0.753
Se 0.735 0.493 0.595
Se 0.639 0.313 0.697
Se 0.121 0.304 0.517
Se 0.071 0.119 0.611
Se 0.564 0.084 0.436
Se 0.450 0.880 0.530
Se 0.940 0.893 0.360
Se 0.848 0.643 0.467
Se 0.373 0.700 0.313
Se 0.727 0.468 0.239
Se 0.572 0.344 0.372
Se 0.195 0.268 0.166
Se 0.990 0.096 0.272
Se 0.443 0.891 0.214
Se 0.927 0.947 0.063
Se 0.811 0.695 0.143
Se 0.367 0.733 0.992
Se 0.233 0.468 0.073
Se 0.724 0.502 0.920
Se 0.585 0.278 0.010
Se 0.162 0.303 0.836
Se 0.526 0.107 0.776
O 0.224 0.500 0.482
O 0.553 0.102 0.060
O 0.049 0.105 0.992
Si has 4 Se/O at 1.64–2.30 Å; Sn has 4 Se at 2.54–2.59 Å.
By those neighbours, the Si polyhedra share corners and edges with one another and form isolated groups and chains; the Sn polyhedra share edges with one another and form isolated groups. All the bonds between cations and anions together form sheets.

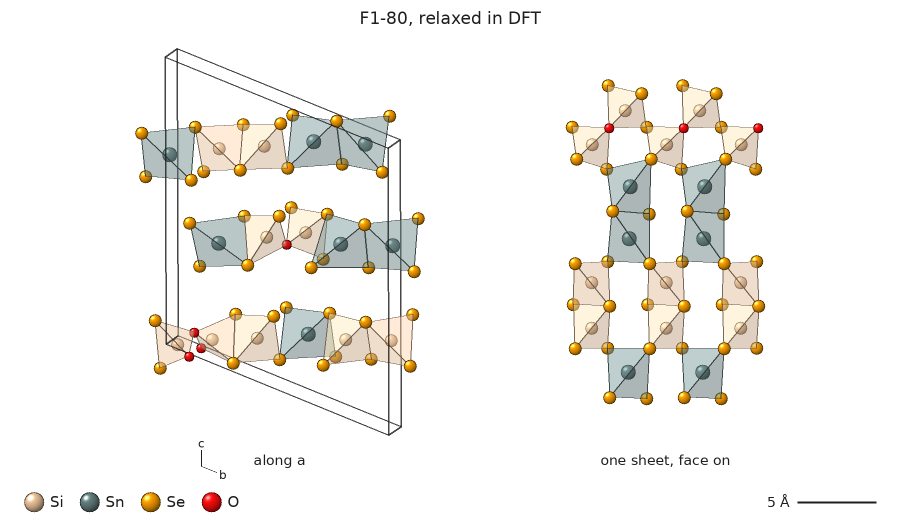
F1-80, relaxed in DFT, seen along a (left) and as one sheet, face on (right), with its conventional cell outlined. Polyhedra are drawn round Si and Sn.

Volume 27.40 Å³/atom. Energy +7.9 meV/atom above DFT's lowest, where the learned potential had +3.3 above its own lowest of these.
On the final k-mesh, 5×2×2, the largest force is 0.028 eV/Å.
The gap is 1.66 eV, and the smallest direct one 1.81 eV.
The valence top lies at k = (0.400, 0.500, 0.000) in the calculated cell's axes, and is, by the weights at the k-mesh's own edge, 95% Se p. Its inverse masses along x, y and z are 0.46, 0.18 and 0.05 per electron mass.
The conduction bottom lies at k = (0.000, 0.000, 0.000) in the calculated cell's axes, and is, by the weights at the k-mesh's own edge, 54% Se p, 22% Sn s and 13% Se s. Its inverse masses along x, y and z are 1.43, 2.26 and 2.49 per electron mass.
The relaxation and the bands in r²SCAN+rVV10 took 13945 s on 16 CPU cores (AMD EPYC).
In our DFT code, on that code's own k-mesh, r²SCAN without rVV10 gives a gap of 1.70 eV and the hybrid with 16.1% exact exchange 2.63 eV. That share is 1/ε∞, with ε∞ = 6.21 from r²SCAN's linear response for F2-1, since this one's own ε∞ wasn't calculated. Adding the shift gives 2.59 eV.
The density of states per eV and atom, smeared by 0.1 eV, against the energy in eV from the valence top. An orbital's share counts only what lies in the atoms' spheres. Energies with no states are left out. Columns: total, Sn s, Sn p, Se s, Se p, Si p, O p.
-8.0: 0.06 0.01 0.00 0.00 0.01 0.00 0.01
-7.8: 0.18 0.02 0.00 0.01 0.03 0.01 0.02
-7.6: 0.21 0.02 0.00 0.01 0.03 0.00 0.01
-7.4: 0.26 0.03 0.00 0.02 0.04 0.00 0.00
-7.2: 0.29 0.06 0.00 0.02 0.04 0.00 0.00
-7.0: 0.26 0.05 0.00 0.03 0.04 0.00 0.00
-6.8: 0.37 0.05 0.00 0.05 0.06 0.00 0.01
-6.6: 0.36 0.05 0.00 0.06 0.06 0.00 0.01
-6.4: 0.34 0.04 0.00 0.06 0.06 0.00 0.01
-6.2: 0.27 0.03 0.00 0.04 0.04 0.00 0.01
-6.0: 0.19 0.01 0.00 0.02 0.02 0.01 0.04
-5.8: 0.20 0.00 0.00 0.01 0.02 0.01 0.06
-5.6: 0.20 0.00 0.00 0.01 0.03 0.01 0.05
-5.4: 0.34 0.00 0.00 0.02 0.05 0.03 0.10
-5.2: 0.30 0.00 0.00 0.02 0.05 0.03 0.08
-5.0: 0.36 0.00 0.00 0.02 0.06 0.03 0.10
-4.8: 0.15 0.00 0.00 0.00 0.04 0.01 0.02
-4.6: 0.40 0.00 0.01 0.01 0.12 0.04 0.02
-4.4: 0.40 0.00 0.02 0.01 0.12 0.04 0.02
-4.2: 0.52 0.00 0.02 0.01 0.16 0.04 0.03
-4.0: 0.55 0.00 0.02 0.01 0.16 0.04 0.04
-3.8: 0.53 0.00 0.04 0.01 0.16 0.03 0.04
-3.6: 0.70 0.00 0.06 0.01 0.21 0.03 0.06
-3.4: 0.63 0.00 0.05 0.01 0.20 0.03 0.05
-3.2: 0.61 0.00 0.04 0.01 0.21 0.03 0.03
-3.0: 0.58 0.00 0.03 0.01 0.21 0.03 0.02
-2.8: 0.65 0.00 0.04 0.01 0.25 0.03 0.02
-2.6: 0.72 0.00 0.04 0.01 0.28 0.03 0.02
-2.4: 0.72 0.00 0.04 0.01 0.29 0.03 0.02
-2.2: 0.71 0.00 0.04 0.01 0.30 0.02 0.02
-2.0: 0.78 0.00 0.04 0.01 0.35 0.02 0.02
-1.8: 0.73 0.00 0.03 0.01 0.33 0.02 0.01
-1.6: 0.58 0.00 0.02 0.01 0.27 0.01 0.01
-1.4: 0.61 0.00 0.01 0.01 0.29 0.01 0.01
-1.2: 0.73 0.00 0.01 0.01 0.35 0.01 0.01
-1.0: 0.89 0.00 0.01 0.01 0.44 0.01 0.01
-0.8: 0.95 0.00 0.01 0.01 0.48 0.01 0.01
-0.6: 0.81 0.00 0.01 0.00 0.42 0.00 0.00
-0.4: 0.59 0.00 0.00 0.00 0.32 0.00 0.00
-0.2: 0.46 0.00 0.00 0.00 0.25 0.00 0.00
0.0: 0.20 0.00 0.00 0.00 0.11 0.00 0.00
0.2: 0.01 0.00 0.00 0.00 0.01 0.00 0.00
1.6: 0.01 0.00 0.00 0.00 0.00 0.00 0.00
1.8: 0.15 0.02 0.00 0.00 0.05 0.00 0.00
2.0: 0.36 0.05 0.00 0.01 0.13 0.00 0.00
2.2: 0.45 0.07 0.01 0.01 0.17 0.00 0.00
2.4: 0.32 0.05 0.00 0.01 0.12 0.00 0.00
2.6: 0.06 0.01 0.00 0.00 0.02 0.00 0.00
2.8: 0.18 0.00 0.01 0.01 0.03 0.01 0.00
3.0: 0.36 0.00 0.02 0.01 0.08 0.01 0.00
3.2: 0.37 0.00 0.03 0.01 0.08 0.01 0.00
3.4: 0.40 0.00 0.03 0.01 0.08 0.01 0.00
3.6: 0.42 0.00 0.04 0.01 0.08 0.02 0.00
3.8: 0.46 0.00 0.04 0.02 0.08 0.02 0.00
4.0: 0.51 0.00 0.05 0.02 0.08 0.03 0.00
4.2: 0.57 0.00 0.06 0.02 0.09 0.03 0.00
4.4: 0.72 0.00 0.08 0.02 0.11 0.04 0.00
4.6: 0.75 0.00 0.09 0.02 0.12 0.05 0.00
4.8: 0.68 0.00 0.08 0.02 0.11 0.04 0.00
5.0: 0.68 0.00 0.08 0.02 0.11 0.04 0.00
5.2: 0.69 0.00 0.07 0.02 0.12 0.05 0.00
5.4: 0.64 0.00 0.06 0.01 0.11 0.05 0.00
5.6: 0.57 0.00 0.05 0.01 0.10 0.05 0.00
5.8: 0.56 0.00 0.04 0.01 0.09 0.06 0.00
6.0: 0.44 0.00 0.03 0.01 0.07 0.05 0.00

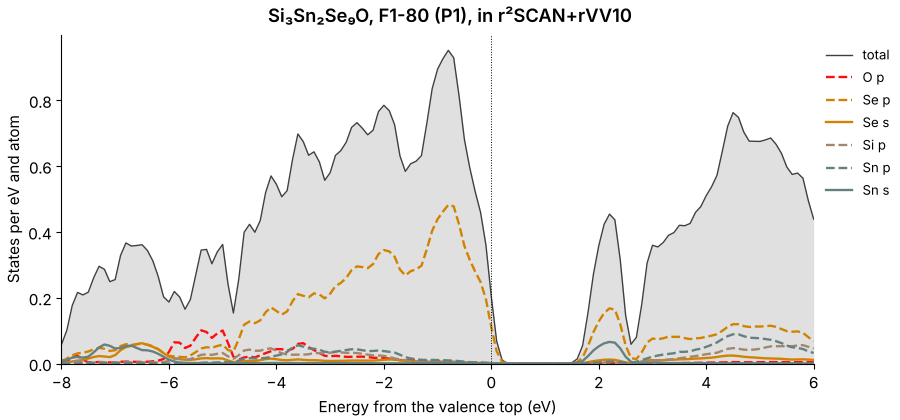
Density of states of F1-80, smeared by 0.1 eV. The gap on the k-mesh is 1.66 eV. The valence top has most weight on Se p, and the conduction bottom on Se p. No bands along a path were calculated for this cell of 45 atoms.

F1-SQS, a special quasirandom structure of polymorph F1, has 45 atoms in the cell that was calculated.
Relaxed:
P1; a 4.854, b 15.224, c 18.493, α 111.0, β 90.8, γ 98.7
Si 0.353 0.157 0.056
Si 0.456 0.366 0.131
Si 0.048 0.608 0.535
Si 0.746 0.034 0.682
Si 0.865 0.235 0.424
Si 0.453 0.421 0.480
Si 0.979 0.580 0.853
Si 0.084 0.788 0.914
Si 0.825 0.239 0.764
Sn 0.747 0.012 0.348
Sn 0.156 0.833 0.608
Sn 0.736 0.964 0.968
Sn 0.446 0.409 0.812
Sn 0.047 0.565 0.194
Sn 0.148 0.799 0.274
Se 0.529 0.049 0.096
Se 0.052 0.141 0.315
Se 0.178 0.253 0.165
Se 0.644 0.327 0.374
Se 0.723 0.453 0.243
Se 0.257 0.517 0.430
Se 0.357 0.678 0.314
Se 0.864 0.710 0.489
Se 0.945 0.897 0.398
Se 0.480 0.954 0.568
Se 0.583 0.133 0.468
Se 0.022 0.153 0.655
Se 0.170 0.325 0.530
Se 0.745 0.517 0.586
Se 0.202 0.497 0.745
Se 0.335 0.704 0.643
Se 0.803 0.683 0.809
Se 0.923 0.931 0.726
Se 0.393 0.865 0.854
Se 0.553 0.120 0.791
Se 0.079 0.092 0.942
Se 0.127 0.315 0.874
Se 0.653 0.269 0.027
Se 0.275 0.461 0.078
Se 0.248 0.684 0.961
Se 0.849 0.687 0.152
Se 0.444 0.915 0.224
O 0.661 0.314 0.744
O 0.759 0.506 0.878
O 0.940 0.865 0.981
Si has 4 Se/O at 1.61–2.33 Å; Sn has 4 Se/O at 1.99–2.56 Å.
By those neighbours, the Si polyhedra share corners and edges with one another and form isolated groups and chains; the Sn polyhedra share corners and edges with one another and form isolated groups and chains. All the bonds between cations and anions together form sheets.
Volume 27.96 Å³/atom. Energy +79.6 meV/atom above DFT's lowest, where the learned potential had +77.4 above its own lowest of these.
On the final k-mesh, 5×2×2, the largest force is 0.020 eV/Å.
The gap is 1.81 eV, and the smallest direct one 2.01 eV.
The valence top lies at k = (0.400, 0.500, 0.500) in the calculated cell's axes, and is, by the weights at the k-mesh's own edge, 96% Se p. Its inverse masses along x, y and z are 0.45, 0.13 and 0.14 per electron mass.
The conduction bottom lies at k = (0.000, 0.000, 0.000) in the calculated cell's axes, and is, by the weights at the k-mesh's own edge, 48% Se p, 20% Sn s, 18% Se s and 5% Si s. Its inverse masses along x, y and z are 2.24, 2.83 and 2.13 per electron mass.
The relaxation and the bands in r²SCAN+rVV10 took 3376 s on 16 CPU cores (AMD EPYC).
In our DFT code, on that code's own k-mesh, r²SCAN without rVV10 gives a gap of 1.87 eV and the hybrid with 16.1% exact exchange 2.81 eV. That share is 1/ε∞, with ε∞ = 6.21 from r²SCAN's linear response for F2-1, since this one's own ε∞ wasn't calculated. Adding the shift gives 2.75 eV.

F2-1, one ordering of polymorph F2, has 60 atoms in the cell that was calculated.
Its relaxation, from the learned potential's structure, with the volume in Å³/atom, the pressure in GPa, the largest force in eV/Å and the energy in meV/atom above the last step's:
26.136 +1.18 0.196 +2.29
26.652 +0.73 0.208 +1.13
26.862 -0.04 0.050 +0.07
26.833 -0.01 0.024 0.00
Relaxed:
C2; a 18.527, b 9.376, c 18.537, α 90.0, β 90.3, γ 90.0
Si 4c 0.852 0.127 0.045
Si 4c 0.750 0.633 0.256
Si 4c 0.630 0.087 0.472
Si 2a 0.000 0.884 0.000
Si 4c 0.533 0.672 0.627
Si 4c 0.956 0.645 0.849
Si 2b 0.000 0.384 0.500
Sn 4c 0.698 0.393 0.587
Sn 4c 0.595 0.373 0.311
Sn 4c 0.903 0.376 0.205
Sn 4c 0.801 0.389 0.898
Se 4c 0.756 0.014 0.994
Se 4c 0.638 0.580 0.669
Se 4c 0.802 0.235 0.143
Se 4c 0.512 0.261 0.756
Se 4c 0.659 0.007 0.692
Se 4c 0.553 0.523 0.418
Se 4c 0.700 0.769 0.343
Se 4c 0.905 0.249 0.955
Se 4c 0.946 0.000 0.094
Se 4c 0.587 0.246 0.553
Se 4c 0.802 0.752 0.163
Se 4c 0.955 0.514 0.099
Se 4c 0.841 0.000 0.793
Se 4c 0.988 0.267 0.730
Se 4c 0.678 0.188 0.371
Se 4c 0.861 0.532 0.797
Se 4c 0.727 0.971 0.522
Se 4c 0.907 0.766 0.944
O 4c 0.560 0.982 0.460
O 4c 0.541 0.787 0.560
Si has 4 Se/O at 1.63–2.29 Å; Sn has 4 Se at 2.55–2.57 Å.
By those neighbours, the Si polyhedra share corners with one another and form isolated groups; no two Sn share an anion. All the bonds between cations and anions together form a three-dimensional network.

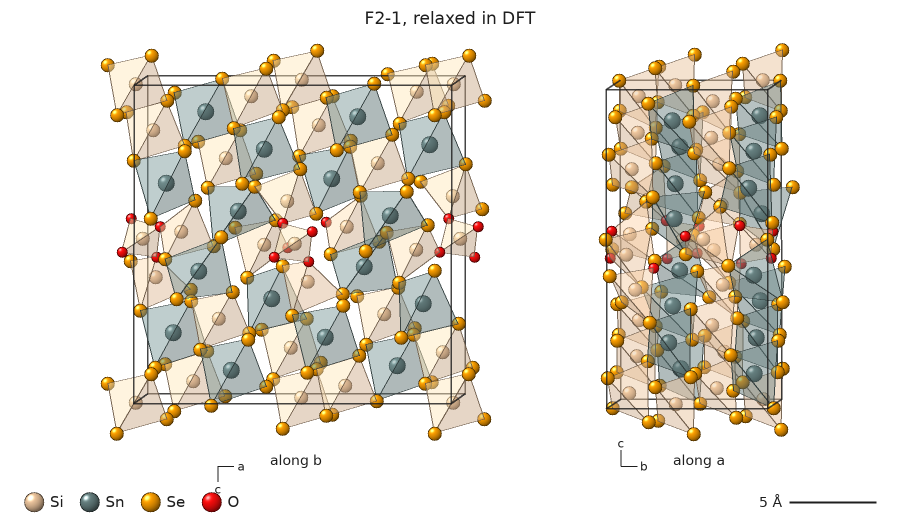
F2-1, relaxed in DFT, seen along b (left) and along a (right), with its conventional cell outlined. Polyhedra are drawn round Si and Sn.

Volume 26.83 Å³/atom. Energy 0.0 meV/atom above DFT's lowest, where the learned potential had 0.0 above its own lowest of these.
On the final k-mesh, 3×3×2, the largest force is 0.020 eV/Å.
The gap is 1.81 eV, and the smallest direct one 1.83 eV.
The valence top lies at k = (0.000, 0.000, 0.000) in the calculated cell's axes, and is, by the weights at the k-mesh's own edge, 95% Se p. Its inverse masses along x, y and z are 0.67, 0.36 and 0.16 per electron mass.
The conduction bottom lies at k = (0.000, 0.333, 0.000) in the calculated cell's axes, and is, by the weights at the k-mesh's own edge, 57% Se p, 31% Sn s, 4% Se d and 4% Se s. Its inverse masses along x, y and z are 0.80, 0.87 and 0.83 per electron mass.
The relaxation and the bands in r²SCAN+rVV10 took 8924 s on 16 CPU cores (AMD EPYC).
In our DFT code, on that code's own k-mesh, r²SCAN without rVV10 gives a gap of 1.77 eV and the hybrid with 16.1% exact exchange 2.71 eV. That share is 1/ε∞, with ε∞ = 6.21 from r²SCAN's linear response for this state. Adding the shift gives 2.75 eV.
The bands nearest the valence top, in eV from it:
Γ: -0.30 -0.27 -0.19 -0.12 -0.10 -0.05 -0.01 0.00 1.82 1.89 2.08 2.21 2.23 2.26 2.38 2.53
C: -0.38 -0.33 -0.26 -0.24 -0.23 -0.19 -0.12 -0.09 1.91 1.99 2.23 2.26 2.28 2.29 2.44 2.46
C_2: -0.38 -0.33 -0.26 -0.24 -0.23 -0.19 -0.12 -0.09 1.91 1.99 2.23 2.26 2.28 2.29 2.44 2.46
Y_2: -0.38 -0.30 -0.26 -0.26 -0.23 -0.20 -0.17 -0.04 1.76 1.89 2.13 2.35 2.42 2.49 2.55 2.56
M_2: -0.37 -0.32 -0.28 -0.25 -0.22 -0.19 -0.14 -0.07 1.81 1.98 2.07 2.30 2.40 2.48 2.50 2.61
D: -0.33 -0.31 -0.29 -0.28 -0.23 -0.18 -0.15 -0.11 1.93 2.00 2.14 2.22 2.29 2.35 2.41 2.50
D_2: -0.33 -0.31 -0.29 -0.28 -0.23 -0.18 -0.15 -0.11 1.93 2.00 2.14 2.22 2.29 2.35 2.41 2.50
A: -0.33 -0.29 -0.18 -0.15 -0.13 -0.11 -0.01 -0.01 1.89 2.05 2.05 2.10 2.24 2.25 2.39 2.49
L_2: -0.34 -0.31 -0.29 -0.24 -0.21 -0.17 -0.11 -0.08 1.97 1.99 2.10 2.22 2.24 2.27 2.44 2.50
V_2: -0.35 -0.33 -0.29 -0.25 -0.21 -0.18 -0.10 -0.08 1.98 2.00 2.09 2.22 2.27 2.32 2.38 2.48
0.2 of the way from Γ to C: -0.31 -0.26 -0.20 -0.17 -0.13 -0.06 -0.04 -0.01 1.85 1.91 2.09 2.21 2.24 2.27 2.37 2.51
0.4 of the way from Γ to C: -0.31 -0.29 -0.23 -0.22 -0.18 -0.09 -0.09 -0.03 1.89 1.98 2.10 2.20 2.25 2.29 2.37 2.48
0.6 of the way from Γ to C: -0.35 -0.29 -0.24 -0.23 -0.22 -0.14 -0.09 -0.06 1.92 2.01 2.13 2.20 2.27 2.32 2.37 2.42
0.8 of the way from Γ to C: -0.38 -0.31 -0.25 -0.23 -0.20 -0.19 -0.09 -0.09 1.95 2.00 2.18 2.23 2.28 2.32 2.40 2.40
0.2 of the way from C_2 to Y_2: -0.39 -0.33 -0.25 -0.24 -0.23 -0.21 -0.14 -0.09 1.88 1.97 2.20 2.29 2.29 2.34 2.47 2.49
0.4 of the way from C_2 to Y_2: -0.41 -0.32 -0.25 -0.25 -0.22 -0.22 -0.16 -0.07 1.83 1.94 2.17 2.31 2.34 2.39 2.50 2.52
0.6 of the way from C_2 to Y_2: -0.40 -0.30 -0.26 -0.25 -0.23 -0.19 -0.18 -0.06 1.80 1.91 2.15 2.33 2.38 2.44 2.53 2.55
0.8 of the way from C_2 to Y_2: -0.38 -0.30 -0.26 -0.26 -0.24 -0.19 -0.17 -0.04 1.77 1.90 2.13 2.34 2.41 2.48 2.55 2.56
0.2 of the way from Y_2 to Γ: -0.38 -0.29 -0.27 -0.24 -0.23 -0.21 -0.14 -0.04 1.78 1.91 2.13 2.32 2.37 2.48 2.53 2.58
0.4 of the way from Y_2 to Γ: -0.35 -0.29 -0.27 -0.24 -0.19 -0.14 -0.12 -0.04 1.84 1.94 2.11 2.22 2.28 2.47 2.48 2.57
0.6 of the way from Y_2 to Γ: -0.30 -0.28 -0.23 -0.20 -0.13 -0.12 -0.06 -0.04 1.91 1.96 2.02 2.17 2.22 2.41 2.44 2.55
0.8 of the way from Y_2 to Γ: -0.30 -0.27 -0.20 -0.14 -0.11 -0.06 -0.03 -0.01 1.88 1.91 2.04 2.18 2.22 2.33 2.41 2.53
0.2 of the way from Γ to M_2: -0.30 -0.26 -0.22 -0.14 -0.11 -0.07 -0.03 -0.01 1.88 1.92 2.03 2.19 2.21 2.33 2.42 2.52
0.4 of the way from Γ to M_2: -0.33 -0.27 -0.26 -0.20 -0.13 -0.11 -0.07 -0.03 1.91 1.95 2.03 2.17 2.24 2.41 2.48 2.50
0.6 of the way from Γ to M_2: -0.34 -0.34 -0.28 -0.25 -0.17 -0.15 -0.11 -0.04 1.86 1.94 2.09 2.22 2.35 2.43 2.47 2.56
0.8 of the way from Γ to M_2: -0.35 -0.32 -0.30 -0.28 -0.22 -0.15 -0.14 -0.06 1.82 1.97 2.07 2.33 2.36 2.46 2.49 2.60
0.2 of the way from M_2 to D: -0.37 -0.33 -0.28 -0.26 -0.22 -0.20 -0.14 -0.07 1.82 1.99 2.06 2.30 2.38 2.47 2.49 2.60
0.4 of the way from M_2 to D: -0.36 -0.33 -0.29 -0.27 -0.21 -0.20 -0.15 -0.09 1.83 2.02 2.06 2.30 2.35 2.44 2.48 2.58
0.6 of the way from M_2 to D: -0.34 -0.34 -0.29 -0.29 -0.21 -0.20 -0.16 -0.10 1.86 2.04 2.06 2.29 2.32 2.41 2.46 2.56
0.8 of the way from M_2 to D: -0.34 -0.32 -0.30 -0.28 -0.23 -0.18 -0.16 -0.11 1.90 2.02 2.11 2.25 2.30 2.37 2.44 2.53
0.2 of the way from D_2 to A: -0.30 -0.29 -0.27 -0.27 -0.20 -0.18 -0.10 -0.10 1.95 2.00 2.12 2.20 2.29 2.33 2.39 2.45
0.4 of the way from D_2 to A: -0.28 -0.27 -0.25 -0.21 -0.17 -0.15 -0.08 -0.06 1.92 2.03 2.09 2.17 2.30 2.30 2.39 2.44
0.6 of the way from D_2 to A: -0.28 -0.23 -0.23 -0.18 -0.17 -0.11 -0.05 -0.03 1.90 2.04 2.07 2.13 2.27 2.28 2.40 2.46
0.8 of the way from D_2 to A: -0.31 -0.26 -0.20 -0.16 -0.16 -0.08 -0.02 -0.02 1.90 2.05 2.05 2.11 2.25 2.26 2.39 2.48
0.2 of the way from A to Γ: -0.32 -0.29 -0.20 -0.14 -0.13 -0.10 -0.01 -0.01 1.89 2.01 2.06 2.10 2.24 2.27 2.38 2.50
0.4 of the way from A to Γ: -0.30 -0.28 -0.22 -0.13 -0.12 -0.09 -0.01 -0.01 1.87 1.96 2.07 2.12 2.24 2.31 2.35 2.51
0.6 of the way from A to Γ: -0.32 -0.24 -0.24 -0.12 -0.11 -0.07 -0.01 0.00 1.85 1.92 2.08 2.15 2.25 2.31 2.35 2.52
0.8 of the way from A to Γ: -0.31 -0.26 -0.20 -0.12 -0.11 -0.06 -0.01 0.00 1.83 1.89 2.08 2.19 2.25 2.28 2.37 2.52
0.2 of the way from L_2 to Γ: -0.32 -0.30 -0.27 -0.24 -0.20 -0.16 -0.11 -0.07 1.94 2.02 2.08 2.21 2.25 2.30 2.43 2.49
0.4 of the way from L_2 to Γ: -0.31 -0.28 -0.25 -0.21 -0.19 -0.13 -0.10 -0.05 1.92 2.03 2.05 2.19 2.24 2.36 2.40 2.46
0.6 of the way from L_2 to Γ: -0.30 -0.29 -0.22 -0.18 -0.17 -0.10 -0.07 -0.03 1.89 1.99 2.04 2.19 2.23 2.35 2.41 2.47
0.8 of the way from L_2 to Γ: -0.31 -0.26 -0.22 -0.14 -0.13 -0.07 -0.03 -0.01 1.85 1.92 2.07 2.20 2.23 2.30 2.39 2.51
0.2 of the way from Γ to V_2: -0.31 -0.26 -0.20 -0.15 -0.13 -0.06 -0.04 -0.01 1.85 1.91 2.07 2.20 2.24 2.28 2.38 2.52
0.4 of the way from Γ to V_2: -0.30 -0.28 -0.23 -0.19 -0.17 -0.09 -0.08 -0.03 1.90 1.97 2.06 2.19 2.24 2.30 2.40 2.50
0.6 of the way from Γ to V_2: -0.33 -0.29 -0.25 -0.23 -0.20 -0.12 -0.11 -0.05 1.93 2.01 2.06 2.20 2.26 2.30 2.40 2.48
0.8 of the way from Γ to V_2: -0.35 -0.31 -0.28 -0.26 -0.20 -0.16 -0.11 -0.07 1.96 2.01 2.08 2.21 2.28 2.30 2.39 2.48
The density of states per eV and atom, smeared by 0.1 eV, against the energy in eV from the valence top. An orbital's share counts only what lies in the atoms' spheres. Energies with no states are left out. Columns: total, O p, Si s, Si p, Se p, Se d, Sn s, Sn p.
-8.0: 0.10 0.00 0.02 0.00 0.02 0.00 0.01 0.00
-7.8: 0.14 0.00 0.03 0.00 0.02 0.00 0.02 0.00
-7.6: 0.33 0.00 0.05 0.00 0.06 0.00 0.05 0.00
-7.4: 0.32 0.00 0.04 0.01 0.05 0.00 0.05 0.00
-7.2: 0.29 0.01 0.01 0.01 0.05 0.00 0.06 0.00
-7.0: 0.29 0.02 0.01 0.01 0.05 0.00 0.06 0.00
-6.8: 0.11 0.00 0.01 0.00 0.02 0.00 0.01 0.00
-6.6: 0.20 0.00 0.03 0.00 0.04 0.00 0.02 0.00
-6.4: 0.23 0.00 0.03 0.00 0.04 0.00 0.02 0.00
-6.2: 0.29 0.01 0.03 0.01 0.05 0.00 0.02 0.01
-6.0: 0.20 0.02 0.02 0.01 0.04 0.00 0.01 0.00
-5.8: 0.23 0.03 0.02 0.01 0.04 0.00 0.01 0.00
-5.6: 0.23 0.04 0.02 0.01 0.04 0.00 0.01 0.00
-5.4: 0.18 0.03 0.01 0.01 0.03 0.00 0.01 0.00
-5.2: 0.22 0.06 0.01 0.01 0.03 0.00 0.00 0.00
-5.0: 0.42 0.16 0.00 0.03 0.05 0.00 0.00 0.01
-4.8: 0.19 0.07 0.00 0.01 0.02 0.00 0.00 0.00
-4.6: 0.26 0.03 0.00 0.02 0.07 0.00 0.00 0.01
-4.4: 0.53 0.06 0.00 0.05 0.14 0.00 0.00 0.02
-4.2: 0.52 0.05 0.00 0.04 0.15 0.00 0.00 0.02
-4.0: 0.57 0.03 0.00 0.04 0.18 0.00 0.00 0.03
-3.8: 0.66 0.03 0.00 0.05 0.21 0.00 0.00 0.04
-3.6: 0.40 0.03 0.00 0.02 0.13 0.00 0.00 0.02
-3.4: 0.54 0.05 0.00 0.03 0.16 0.00 0.00 0.03
-3.2: 0.65 0.04 0.00 0.04 0.21 0.00 0.00 0.03
-3.0: 0.70 0.04 0.00 0.04 0.24 0.00 0.00 0.03
-2.8: 0.62 0.03 0.00 0.03 0.22 0.00 0.00 0.03
-2.6: 0.65 0.02 0.00 0.03 0.25 0.00 0.00 0.04
-2.4: 0.77 0.02 0.00 0.03 0.31 0.00 0.00 0.04
-2.2: 0.79 0.02 0.00 0.03 0.32 0.00 0.00 0.04
-2.0: 0.79 0.02 0.00 0.02 0.33 0.00 0.00 0.05
-1.8: 0.74 0.01 0.00 0.02 0.32 0.00 0.00 0.04
-1.6: 0.58 0.00 0.00 0.01 0.25 0.00 0.00 0.03
-1.4: 0.44 0.00 0.00 0.01 0.20 0.00 0.00 0.01
-1.2: 0.61 0.00 0.00 0.01 0.29 0.00 0.00 0.01
-1.0: 0.83 0.00 0.00 0.01 0.40 0.00 0.00 0.01
-0.8: 0.82 0.00 0.00 0.01 0.41 0.00 0.00 0.01
-0.6: 0.85 0.00 0.00 0.01 0.44 0.00 0.00 0.01
-0.4: 0.94 0.00 0.00 0.00 0.50 0.00 0.00 0.01
-0.2: 0.80 0.00 0.00 0.00 0.43 0.00 0.00 0.01
0.0: 0.27 0.00 0.00 0.00 0.15 0.00 0.00 0.00
0.2: 0.01 0.00 0.00 0.00 0.00 0.00 0.00 0.00
1.8: 0.11 0.00 0.00 0.00 0.04 0.00 0.02 0.00
2.0: 0.31 0.00 0.00 0.00 0.11 0.01 0.05 0.00
2.2: 0.39 0.00 0.00 0.00 0.15 0.01 0.06 0.00
2.4: 0.38 0.00 0.00 0.00 0.15 0.01 0.05 0.00
2.6: 0.14 0.00 0.00 0.00 0.06 0.00 0.02 0.00
2.8: 0.01 0.00 0.00 0.00 0.00 0.00 0.00 0.00
3.0: 0.06 0.00 0.01 0.00 0.01 0.00 0.00 0.00
3.2: 0.34 0.00 0.04 0.01 0.06 0.02 0.00 0.03
3.4: 0.67 0.00 0.07 0.02 0.13 0.03 0.00 0.05
3.6: 0.61 0.00 0.06 0.02 0.12 0.03 0.00 0.05
3.8: 0.56 0.00 0.04 0.02 0.10 0.03 0.00 0.06
4.0: 0.60 0.00 0.03 0.03 0.10 0.03 0.00 0.07
4.2: 0.60 0.00 0.02 0.03 0.10 0.03 0.00 0.08
4.4: 0.53 0.00 0.01 0.03 0.09 0.03 0.00 0.07
4.6: 0.60 0.00 0.01 0.04 0.09 0.03 0.00 0.08
4.8: 0.60 0.00 0.01 0.04 0.09 0.03 0.00 0.08
5.0: 0.59 0.00 0.01 0.05 0.09 0.03 0.00 0.06
5.2: 0.60 0.00 0.01 0.06 0.09 0.03 0.00 0.05
5.4: 0.66 0.00 0.01 0.07 0.10 0.04 0.00 0.06
5.6: 0.64 0.00 0.01 0.07 0.10 0.04 0.00 0.05
5.8: 0.49 0.00 0.01 0.06 0.07 0.03 0.00 0.04
6.0: 0.45 0.00 0.00 0.05 0.06 0.03 0.00 0.03
6.2: 0.46 0.00 0.00 0.04 0.07 0.03 0.00 0.04
6.4: 0.48 0.00 0.00 0.04 0.07 0.03 0.00 0.04
6.6: 0.50 0.00 0.00 0.04 0.07 0.04 0.00 0.04
6.8: 0.54 0.00 0.00 0.04 0.07 0.04 0.00 0.04
7.0: 0.50 0.00 0.00 0.04 0.07 0.04 0.00 0.03
7.2: 0.42 0.00 0.00 0.02 0.05 0.03 0.00 0.03
7.4: 0.40 0.00 0.00 0.02 0.04 0.03 0.00 0.02
7.6: 0.56 0.00 0.00 0.02 0.05 0.05 0.00 0.02
7.8: 0.60 0.00 0.00 0.01 0.06 0.06 0.00 0.02
8.0: 0.55 0.00 0.00 0.01 0.05 0.05 0.00 0.01
8.2: 0.67 0.01 0.00 0.02 0.06 0.07 0.00 0.02
8.4: 0.69 0.01 0.00 0.02 0.06 0.07 0.00 0.02
8.6: 0.78 0.01 0.01 0.02 0.07 0.08 0.00 0.02
8.8: 0.78 0.01 0.01 0.02 0.07 0.08 0.00 0.02
9.0: 0.70 0.01 0.01 0.02 0.06 0.07 0.00 0.02
9.2: 0.68 0.01 0.01 0.02 0.06 0.07 0.00 0.02
9.4: 0.72 0.01 0.01 0.02 0.06 0.08 0.00 0.02

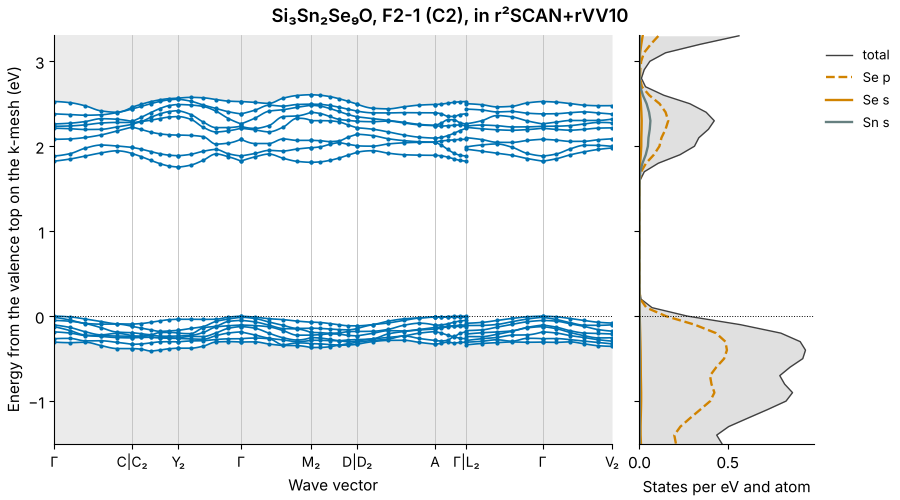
Bands and density of states of F2-1, in its cell of 60 atoms. The gap is 1.81 eV on the k-mesh, which misses an edge, and 1.76 eV along this path. On the mesh the valence top has most weight on Se p, and the conduction bottom on Se p. Dots are calculated levels and lines join them in order of energy; only 16 bands round the valence top were kept, and any others lie in the grey areas.

F2-175, an ordering of polymorph F2, has 60 atoms in the cell that was calculated.
Relaxed:
P1; a 9.346, b 10.395, c 18.603, α 90.0, β 89.9, γ 63.3
Si 0.982 0.457 0.574
Si 0.854 0.633 0.245
Si 0.172 0.561 0.941
Si 0.268 0.845 0.477
Si 0.592 0.742 0.123
Si 0.268 0.998 0.171
Si 0.491 0.503 0.076
Si 0.281 0.362 0.217
Si 0.356 0.655 0.780
Si 0.751 0.842 0.005
Si 0.079 0.748 0.627
Si 0.690 0.040 0.678
Sn 0.991 0.937 0.310
Sn 0.080 0.261 0.882
Sn 0.382 0.140 0.524
Sn 0.768 0.357 0.728
Sn 0.490 0.947 0.829
Sn 0.579 0.243 0.364
Sn 0.887 0.131 0.033
Sn 0.688 0.547 0.422
Se 0.764 0.154 0.255
Se 0.174 0.359 0.989
Se 0.053 0.032 0.427
Se 0.671 0.378 0.988
Se 0.063 0.547 0.669
Se 0.476 0.233 0.632
Se 0.214 0.822 0.217
Se 0.512 0.564 0.682
Se 0.904 0.742 0.341
Se 0.843 0.476 0.830
Se 0.568 0.024 0.419
Se 0.429 0.756 0.380
Se 0.833 0.939 0.095
Se 0.256 0.669 0.027
Se 0.953 0.266 0.618
Se 0.750 0.136 0.777
Se 0.316 0.477 0.837
Se 0.260 0.161 0.774
Se 0.662 0.335 0.475
Se 0.553 0.035 0.949
Se 0.236 0.659 0.527
Se 0.140 0.361 0.476
Se 0.059 0.189 0.121
Se 0.676 0.842 0.723
Se 0.056 0.533 0.163
Se 0.439 0.741 0.875
Se 0.320 0.456 0.321
Se 0.046 0.039 0.918
Se 0.924 0.741 0.910
Se 0.341 0.932 0.575
Se 0.770 0.653 0.529
Se 0.475 0.312 0.131
Se 0.864 0.948 0.584
Se 0.316 0.136 0.256
Se 0.141 0.841 0.728
Se 0.838 0.448 0.303
O 0.691 0.738 0.050
O 0.430 0.895 0.125
O 0.700 0.728 0.194
O 0.549 0.606 0.122
Si has 4 Se/O at 1.63–2.33 Å; Sn has 4 Se at 2.52–2.59 Å.
By those neighbours, the Si polyhedra share corners with one another and form sheets; the Sn polyhedra share corners with one another and form isolated groups. All the bonds between cations and anions together form a three-dimensional network.
Volume 26.91 Å³/atom. Energy +15.2 meV/atom above DFT's lowest, where the learned potential had +13.9 above its own lowest of these.
On the final k-mesh, 3×3×2, the largest force is 0.014 eV/Å.
The gap is 1.95 eV, and the smallest direct one 1.96 eV.
The valence top lies at k = (0.333, 0.333, 0.500) in the calculated cell's axes, and is, by the weights at the k-mesh's own edge, 94% Se p. Its inverse masses along x, y and z are 0.38, 0.44 and 0.51 per electron mass.
The conduction bottom lies at k = (0.000, 0.000, 0.000) in the calculated cell's axes, and is, by the weights at the k-mesh's own edge, 57% Se p, 21% Sn s and 12% Se s. Its inverse masses along x, y and z are 1.53, 1.54 and 1.67 per electron mass.
The relaxation and the bands in r²SCAN+rVV10 took 9144 s on 16 CPU cores (AMD EPYC), not counting earlier runs of it.
In our DFT code, on that code's own k-mesh, r²SCAN without rVV10 gives a gap of 1.99 eV and the hybrid with 16.1% exact exchange 2.90 eV. That share is 1/ε∞, with ε∞ = 6.21 from r²SCAN's linear response for F2-1, since this one's own ε∞ wasn't calculated. Adding the shift gives 2.86 eV.

F2-32, an ordering of polymorph F2, has 60 atoms in the cell that was calculated.
Its relaxation, from the learned potential's structure, with the volume in Å³/atom, the pressure in GPa, the largest force in eV/Å and the energy in meV/atom above the last step's:
26.163 +5.85 8.875 +489.54
25.643 +6.36 8.929 +484.61
25.553 +6.16 8.607 +413.16
25.441 +6.01 8.266 +349.42
25.392 +5.82 7.869 +291.25
25.355 +5.68 7.327 +233.11
25.383 +5.44 6.786 +195.47
25.462 +4.84 5.796 +153.30
25.632 +4.29 5.179 +126.69
25.795 +3.62 4.418 +95.86
25.969 +3.10 3.544 +71.08
26.165 +2.69 4.486 +52.55
26.450 +2.08 2.619 +35.34
26.670 +1.33 1.822 +21.93
26.984 +0.73 2.286 +15.78
27.236 +0.42 1.186 +12.00
27.330 +0.20 0.505 +8.93
27.296 -0.03 0.973 +7.56
27.224 -0.06 2.436 +7.61
27.102 -0.05 1.303 +5.35
26.973 +0.19 2.591 +6.89
27.087 +0.14 0.952 +3.53
27.087 +0.14 0.954 +3.53
26.567 +0.55 0.962 +3.53
26.663 +0.33 0.675 +1.13
26.908 -0.01 0.149 +0.16
26.892 -0.02 0.133 +0.19
26.891 +0.01 0.055 +0.02
26.869 +0.03 0.051 +0.03
26.881 +0.03 0.013 0.00
Relaxed:
P1; a 9.388, b 10.386, c 18.540, α 90.2, β 90.0, γ 116.8
Si 0.022 0.947 0.668
Si 0.915 0.246 0.124
Si 0.620 0.152 0.478
Si 0.159 0.313 0.251
Si 0.841 0.506 0.096
Si 0.728 0.859 0.525
Si 0.419 0.749 0.880
Si 0.582 0.986 0.154
Si 0.417 0.239 0.621
Si 0.095 0.182 0.998
Si 0.695 0.334 0.775
Si 0.914 0.759 0.372
Sn 0.012 0.445 0.417
Sn 0.106 0.644 0.730
Sn 0.828 0.055 0.830
Sn 0.521 0.436 0.936
Sn 0.604 0.642 0.212
Sn 0.331 0.550 0.575
Sn 0.208 0.851 0.038
Sn 0.336 0.058 0.314
Se 0.242 0.137 0.714
Se 0.948 0.046 0.574
Se 0.231 0.649 0.967
Se 0.330 0.354 0.043
Se 0.933 0.571 0.319
Se 0.565 0.259 0.381
Se 0.870 0.854 0.768
Se 0.358 0.521 0.294
Se 0.040 0.754 0.620
Se 0.448 0.052 0.571
Se 0.575 0.765 0.624
Se 0.084 0.972 0.956
Se 0.789 0.603 0.997
Se 0.013 0.226 0.353
Se 0.636 0.929 0.933
Se 0.225 0.141 0.208
Se 0.352 0.852 0.786
Se 0.639 0.420 0.177
Se 0.357 0.335 0.523
Se 0.465 0.071 0.073
Se 0.749 0.670 0.470
Se 0.835 0.340 0.527
Se 0.459 0.565 0.832
Se 0.045 0.273 0.895
Se 0.435 0.889 0.255
Se 0.899 0.526 0.829
Se 0.599 0.792 0.104
Se 0.623 0.428 0.678
Se 0.054 0.700 0.146
Se 0.648 0.958 0.433
Se 0.257 0.656 0.468
Se 0.522 0.223 0.868
Se 0.141 0.940 0.418
Se 0.739 0.157 0.724
Se 0.826 0.851 0.281
Se 0.143 0.434 0.680
O 0.877 0.367 0.084
O 0.055 0.328 0.184
O 0.758 0.126 0.165
O 0.971 0.165 0.064
Si has 4 Se/O at 1.63–2.30 Å; Sn has 4 Se at 2.53–2.58 Å.
By those neighbours, the Si polyhedra share corners with one another and form isolated groups and chains; the Sn polyhedra share corners with one another and form isolated groups. All the bonds between cations and anions together form a three-dimensional network.

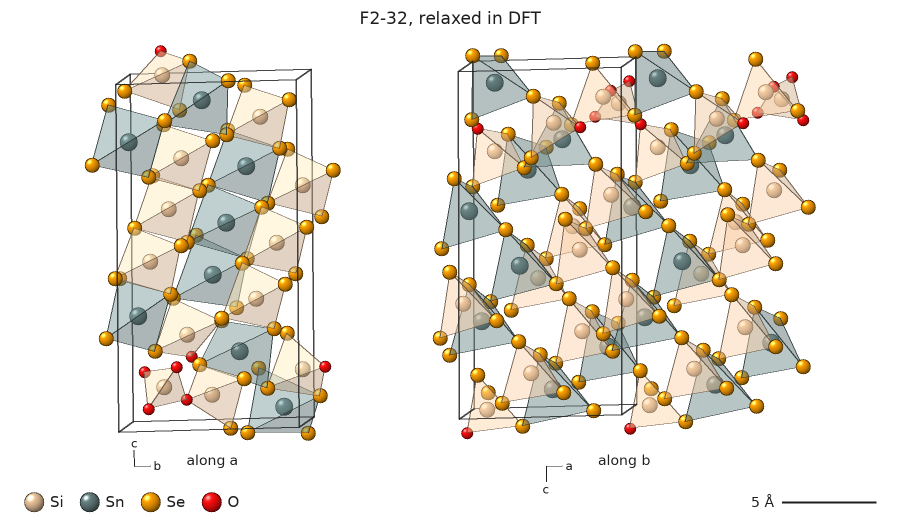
F2-32, relaxed in DFT, seen along a (left) and along b (right), with its conventional cell outlined. Polyhedra are drawn round Si and Sn.

Volume 26.88 Å³/atom. Energy +3.9 meV/atom above DFT's lowest, where the learned potential had +3.6 above its own lowest of these.
On the final k-mesh, 3×3×2, the largest force is 0.015 eV/Å.
The gap is 1.83 eV, and the smallest direct one 1.84 eV.
The valence top lies at k = (0.000, 0.000, 0.000) in the calculated cell's axes, and is, by the weights at the k-mesh's own edge, 95% Se p. Its inverse masses along x, y and z are 0.18, 0.10 and 0.29 per electron mass.
The conduction bottom lies at k = (0.000, 0.333, 0.000) in the calculated cell's axes, and is, by the weights at the k-mesh's own edge, 57% Se p, 30% Sn s, 4% Se s and 4% Se d. Its inverse masses along x, y and z are 0.82, 0.88 and 0.84 per electron mass.
The relaxation and the bands in r²SCAN+rVV10 took 14108 s on 16 CPU cores (AMD EPYC), not counting earlier runs of it.
In our DFT code, on that code's own k-mesh, r²SCAN without rVV10 gives a gap of 1.78 eV and the hybrid with 16.1% exact exchange 2.71 eV. That share is 1/ε∞, with ε∞ = 6.21 from r²SCAN's linear response for F2-1, since this one's own ε∞ wasn't calculated. Adding the shift gives 2.76 eV.
The density of states per eV and atom, smeared by 0.1 eV, against the energy in eV from the valence top. An orbital's share counts only what lies in the atoms' spheres. Energies with no states are left out. Columns: total, Si s, Si p, Se p, O p, Sn s, Sn p.
-8.0: 0.11 0.03 0.00 0.02 0.00 0.01 0.00
-7.8: 0.17 0.03 0.00 0.03 0.00 0.02 0.00
-7.6: 0.31 0.05 0.00 0.05 0.00 0.04 0.00
-7.4: 0.28 0.03 0.00 0.05 0.00 0.05 0.00
-7.2: 0.29 0.01 0.01 0.05 0.01 0.06 0.00
-7.0: 0.31 0.01 0.01 0.05 0.02 0.06 0.00
-6.8: 0.13 0.01 0.00 0.02 0.00 0.02 0.00
-6.6: 0.19 0.02 0.01 0.04 0.00 0.02 0.00
-6.4: 0.22 0.02 0.00 0.04 0.00 0.02 0.00
-6.2: 0.28 0.03 0.01 0.05 0.01 0.02 0.00
-6.0: 0.20 0.02 0.01 0.04 0.02 0.01 0.00
-5.8: 0.23 0.02 0.01 0.04 0.03 0.01 0.00
-5.6: 0.22 0.02 0.01 0.04 0.04 0.01 0.00
-5.4: 0.19 0.01 0.01 0.03 0.04 0.01 0.00
-5.2: 0.23 0.01 0.01 0.03 0.07 0.00 0.00
-5.0: 0.42 0.00 0.03 0.05 0.16 0.00 0.01
-4.8: 0.19 0.00 0.01 0.02 0.07 0.00 0.00
-4.6: 0.28 0.00 0.03 0.08 0.03 0.00 0.01
-4.4: 0.56 0.00 0.05 0.15 0.06 0.00 0.02
-4.2: 0.47 0.00 0.04 0.13 0.05 0.00 0.02
-4.0: 0.53 0.00 0.04 0.16 0.03 0.00 0.03
-3.8: 0.65 0.00 0.04 0.21 0.03 0.00 0.04
-3.6: 0.41 0.00 0.02 0.13 0.03 0.00 0.03
-3.4: 0.51 0.00 0.02 0.16 0.05 0.00 0.03
-3.2: 0.65 0.00 0.03 0.21 0.04 0.00 0.03
-3.0: 0.70 0.00 0.03 0.24 0.04 0.00 0.04
-2.8: 0.62 0.00 0.03 0.22 0.03 0.00 0.03
-2.6: 0.68 0.00 0.03 0.26 0.02 0.00 0.04
-2.4: 0.76 0.00 0.03 0.30 0.02 0.00 0.04
-2.2: 0.82 0.00 0.03 0.33 0.02 0.00 0.05
-2.0: 0.80 0.00 0.03 0.33 0.02 0.00 0.05
-1.8: 0.73 0.00 0.02 0.31 0.01 0.00 0.04
-1.6: 0.56 0.00 0.01 0.24 0.00 0.00 0.03
-1.4: 0.42 0.00 0.01 0.19 0.00 0.00 0.01
-1.2: 0.61 0.00 0.01 0.28 0.00 0.00 0.01
-1.0: 0.81 0.00 0.01 0.39 0.00 0.00 0.01
-0.8: 0.84 0.00 0.01 0.42 0.00 0.00 0.01
-0.6: 0.86 0.00 0.01 0.44 0.00 0.00 0.01
-0.4: 0.92 0.00 0.00 0.48 0.00 0.00 0.01
-0.2: 0.83 0.00 0.00 0.45 0.00 0.00 0.01
0.0: 0.29 0.00 0.00 0.16 0.00 0.00 0.00
0.2: 0.01 0.00 0.00 0.01 0.00 0.00 0.00
1.8: 0.08 0.00 0.00 0.03 0.00 0.01 0.00
2.0: 0.29 0.00 0.00 0.10 0.00 0.04 0.00
2.2: 0.32 0.00 0.00 0.12 0.00 0.05 0.00
2.4: 0.41 0.00 0.00 0.16 0.00 0.06 0.00
2.6: 0.23 0.00 0.00 0.09 0.00 0.03 0.00
2.8: 0.01 0.00 0.00 0.00 0.00 0.00 0.00
3.0: 0.08 0.01 0.00 0.01 0.00 0.00 0.01
3.2: 0.41 0.04 0.01 0.08 0.00 0.00 0.03
3.4: 0.64 0.07 0.02 0.13 0.00 0.00 0.04
3.6: 0.58 0.05 0.02 0.12 0.00 0.00 0.05
3.8: 0.56 0.04 0.02 0.10 0.00 0.00 0.05
4.0: 0.58 0.02 0.03 0.10 0.00 0.00 0.07
4.2: 0.60 0.02 0.03 0.10 0.00 0.00 0.07
4.4: 0.53 0.01 0.03 0.09 0.00 0.00 0.07
4.6: 0.58 0.01 0.04 0.09 0.00 0.00 0.08
4.8: 0.60 0.01 0.05 0.09 0.00 0.00 0.08
5.0: 0.59 0.01 0.05 0.09 0.00 0.00 0.06
5.2: 0.60 0.01 0.06 0.09 0.00 0.00 0.06
5.4: 0.64 0.01 0.07 0.10 0.00 0.00 0.06
5.6: 0.63 0.01 0.07 0.10 0.00 0.00 0.05
5.8: 0.50 0.01 0.05 0.07 0.00 0.00 0.04
6.0: 0.40 0.00 0.04 0.06 0.00 0.00 0.03
6.2: 0.42 0.00 0.04 0.06 0.00 0.00 0.03
6.4: 0.33 0.00 0.03 0.05 0.00 0.00 0.03

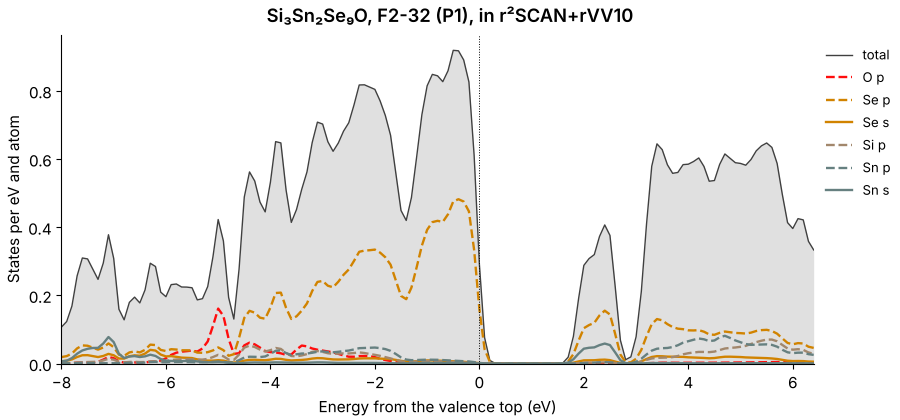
Density of states of F2-32, smeared by 0.1 eV. The gap on the k-mesh is 1.83 eV. The valence top has most weight on Se p, and the conduction bottom on Se p. No bands along a path were calculated for this cell of 60 atoms.

F2-76, an ordering of polymorph F2, has 60 atoms in the cell that was calculated.
Its relaxation, from the learned potential's structure, with the volume in Å³/atom, the pressure in GPa, the largest force in eV/Å and the energy in meV/atom above the last step's:
26.163 +8.45 11.174 +679.42
25.643 +8.99 11.281 +670.00
25.427 +8.89 11.064 +611.37
25.185 +8.84 10.824 +541.92
24.931 +8.69 10.326 +458.11
24.753 +8.29 9.400 +358.15
24.785 +7.69 8.435 +297.95
24.905 +6.94 7.594 +241.84
25.131 +6.06 6.705 +185.10
25.354 +5.17 5.750 +140.21
25.669 +4.22 4.817 +105.69
25.870 +3.44 4.195 +81.90
26.249 +2.58 3.255 +54.19
26.568 +2.01 2.797 +38.28
26.927 +1.14 2.156 +27.42
27.307 +0.55 2.985 +21.24
27.550 +0.13 1.568 +17.81
27.757 -0.19 3.442 +17.77
27.604 +0.02 2.479 +14.21
27.532 -0.09 2.070 +13.44
27.425 -0.12 2.248 +10.77
27.263 +0.26 2.815 +10.45
27.255 +0.28 1.316 +7.95
27.212 +0.05 0.707 +5.92
27.145 +0.18 0.965 +5.01
27.054 +0.01 1.855 +5.40
27.018 +0.09 0.615 +3.03
26.944 +0.19 0.557 +2.45
26.944 +0.18 0.558 +2.45
26.420 +0.62 0.559 +2.90
26.877 +0.03 0.202 +0.13
26.830 +0.03 0.037 0.00
Relaxed:
P1; a 9.347, b 10.379, c 18.575, α 89.7, β 90.0, γ 63.3
Si 0.957 0.085 0.650
Si 0.469 0.900 0.493
Si 0.114 0.656 0.288
Si 0.729 0.463 0.073
Si 0.131 0.152 0.522
Si 0.328 0.253 0.875
Si 0.029 0.846 0.966
Si 0.931 0.549 0.922
Si 0.642 0.642 0.772
Si 0.201 0.414 0.554
Si 0.883 0.218 0.395
Si 0.714 0.971 0.343
Sn 0.318 0.750 0.128
Sn 0.444 0.548 0.439
Sn 0.524 0.341 0.712
Sn 0.230 0.955 0.818
Sn 0.447 0.050 0.183
Sn 0.836 0.759 0.613
Sn 0.021 0.353 0.229
Sn 0.644 0.151 0.020
Se 0.966 0.877 0.694
Se 0.508 0.642 0.022
Se 0.398 0.358 0.965
Se 0.998 0.657 0.014
Se 0.687 0.433 0.355
Se 0.625 0.815 0.392
Se 0.017 0.173 0.751
Se 0.094 0.464 0.337
Se 0.720 0.258 0.607
Se 0.265 0.554 0.189
Se 0.580 0.983 0.578
Se 0.826 0.037 0.912
Se 0.902 0.366 0.978
Se 0.210 0.751 0.374
Se 0.304 0.065 0.926
Se 0.882 0.848 0.250
Se 0.497 0.140 0.781
Se 0.788 0.565 0.169
Se 0.404 0.845 0.236
Se 0.988 0.608 0.504
Se 0.630 0.935 0.077
Se 0.461 0.701 0.543
Se 0.104 0.443 0.829
Se 0.201 0.744 0.874
Se 0.526 0.169 0.286
Se 0.600 0.458 0.817
Se 0.205 0.246 0.122
Se 0.822 0.551 0.681
Se 0.085 0.952 0.062
Se 0.710 0.273 0.125
Se 0.407 0.329 0.475
Se 0.714 0.735 0.869
Se 0.816 0.045 0.437
Se 0.431 0.827 0.719
Se 0.023 0.132 0.292
Se 0.254 0.510 0.654
O 0.077 0.067 0.582
O 0.165 0.274 0.563
O 0.990 0.230 0.463
O 0.291 0.035 0.481
Si has 4 Se/O at 1.63–2.31 Å; Sn has 4 Se at 2.53–2.57 Å.
By those neighbours, the Si polyhedra share corners with one another and form isolated groups and chains; the Sn polyhedra share corners with one another and form isolated groups. All the bonds between cations and anions together form a three-dimensional network.

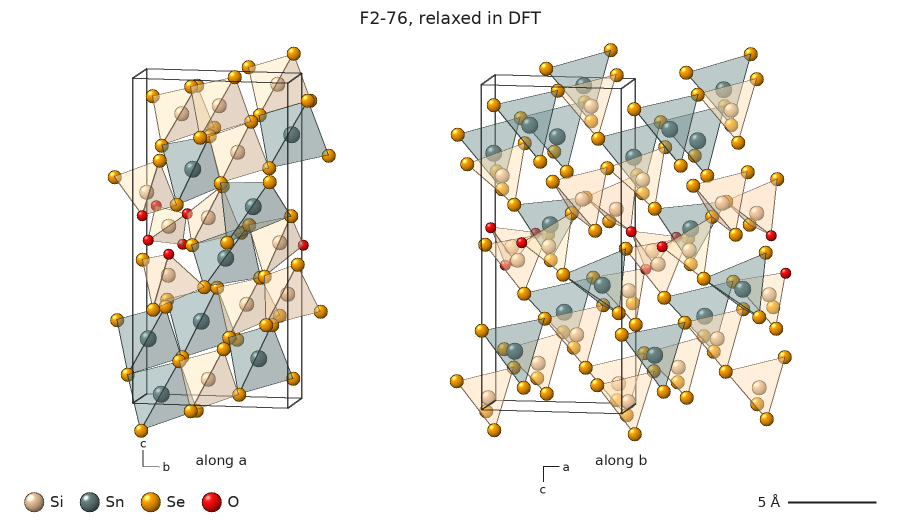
F2-76, relaxed in DFT, seen along a (left) and along b (right), with its conventional cell outlined. Polyhedra are drawn round Si and Sn.

Volume 26.83 Å³/atom. Energy +6.4 meV/atom above DFT's lowest, where the learned potential had +5.8 above its own lowest of these.
On the final k-mesh, 3×3×2, the largest force is 0.037 eV/Å.
The gap is 1.74 eV, and direct.
The valence top lies at k = (0.000, 0.000, 0.000) in the calculated cell's axes, and is, by the weights at the k-mesh's own edge, 93% Se p. Its inverse masses along x, y and z are 0.92, 0.93 and -0.02 per electron mass.
The conduction bottom lies at k = (0.000, 0.000, 0.000) in the calculated cell's axes, and is, by the weights at the k-mesh's own edge, 59% Se p, 23% Sn s and 11% Se s. Its inverse masses along x, y and z are 1.56, 3.60 and 2.34 per electron mass.
The relaxation and the bands in r²SCAN+rVV10 took 11623 s on 16 CPU cores (AMD EPYC), not counting earlier runs of it.
In our DFT code, on that code's own k-mesh, r²SCAN without rVV10 gives a gap of 1.75 eV and the hybrid with 16.1% exact exchange 2.66 eV. That share is 1/ε∞, with ε∞ = 6.21 from r²SCAN's linear response for F2-1, since this one's own ε∞ wasn't calculated. Adding the shift gives 2.66 eV.
The density of states per eV and atom, smeared by 0.1 eV, against the energy in eV from the valence top. An orbital's share counts only what lies in the atoms' spheres. Energies with no states are left out. Columns: total, Si s, Si p, Sn s, Sn p, Se p, O p.
-8.0: 0.13 0.03 0.00 0.01 0.00 0.02 0.00
-7.8: 0.19 0.04 0.00 0.02 0.00 0.03 0.00
-7.6: 0.29 0.04 0.00 0.04 0.00 0.05 0.00
-7.4: 0.30 0.03 0.01 0.05 0.00 0.05 0.01
-7.2: 0.36 0.02 0.01 0.07 0.00 0.06 0.02
-7.0: 0.21 0.01 0.01 0.04 0.00 0.03 0.01
-6.8: 0.14 0.02 0.00 0.01 0.00 0.02 0.00
-6.6: 0.21 0.02 0.01 0.02 0.00 0.04 0.00
-6.4: 0.28 0.03 0.01 0.03 0.00 0.05 0.01
-6.2: 0.24 0.02 0.01 0.02 0.00 0.04 0.01
-6.0: 0.23 0.03 0.01 0.01 0.00 0.04 0.02
-5.8: 0.22 0.02 0.01 0.01 0.00 0.04 0.03
-5.6: 0.23 0.02 0.01 0.01 0.00 0.04 0.04
-5.4: 0.19 0.01 0.01 0.00 0.00 0.03 0.04
-5.2: 0.27 0.01 0.02 0.00 0.00 0.04 0.09
-5.0: 0.39 0.01 0.02 0.00 0.01 0.04 0.15
-4.8: 0.13 0.00 0.01 0.00 0.00 0.02 0.04
-4.6: 0.36 0.00 0.03 0.00 0.01 0.09 0.05
-4.4: 0.50 0.00 0.04 0.00 0.02 0.14 0.05
-4.2: 0.49 0.00 0.04 0.00 0.02 0.15 0.04
-4.0: 0.59 0.00 0.04 0.00 0.03 0.18 0.04
-3.8: 0.59 0.00 0.04 0.00 0.04 0.19 0.03
-3.6: 0.46 0.00 0.02 0.00 0.03 0.14 0.04
-3.4: 0.55 0.00 0.03 0.00 0.03 0.17 0.06
-3.2: 0.65 0.00 0.03 0.00 0.03 0.22 0.04
-3.0: 0.68 0.00 0.03 0.00 0.04 0.24 0.04
-2.8: 0.66 0.00 0.03 0.00 0.04 0.24 0.03
-2.6: 0.66 0.00 0.03 0.00 0.04 0.25 0.02
-2.4: 0.76 0.00 0.03 0.00 0.04 0.30 0.02
-2.2: 0.81 0.00 0.03 0.00 0.05 0.33 0.02
-2.0: 0.77 0.00 0.02 0.00 0.04 0.32 0.01
-1.8: 0.71 0.00 0.02 0.00 0.04 0.31 0.01
-1.6: 0.51 0.00 0.01 0.00 0.02 0.22 0.00
-1.4: 0.49 0.00 0.01 0.00 0.01 0.22 0.00
-1.2: 0.65 0.00 0.01 0.00 0.01 0.31 0.00
-1.0: 0.84 0.00 0.01 0.00 0.01 0.41 0.00
-0.8: 0.83 0.00 0.01 0.00 0.01 0.42 0.00
-0.6: 0.87 0.00 0.01 0.00 0.01 0.45 0.00
-0.4: 0.89 0.00 0.00 0.00 0.01 0.47 0.00
-0.2: 0.74 0.00 0.00 0.00 0.01 0.40 0.00
0.0: 0.22 0.00 0.00 0.00 0.00 0.12 0.00
0.2: 0.01 0.00 0.00 0.00 0.00 0.00 0.00
1.6: 0.01 0.00 0.00 0.00 0.00 0.00 0.00
1.8: 0.09 0.00 0.00 0.01 0.00 0.03 0.00
2.0: 0.27 0.00 0.00 0.04 0.00 0.10 0.00
2.2: 0.37 0.00 0.00 0.05 0.00 0.14 0.00
2.4: 0.43 0.00 0.00 0.06 0.00 0.16 0.00
2.6: 0.16 0.00 0.00 0.02 0.00 0.06 0.00
2.8: 0.01 0.00 0.00 0.00 0.00 0.00 0.00
3.0: 0.17 0.02 0.00 0.00 0.01 0.03 0.00
3.2: 0.53 0.06 0.02 0.00 0.03 0.11 0.00
3.4: 0.61 0.06 0.02 0.00 0.04 0.12 0.00
3.6: 0.58 0.05 0.02 0.00 0.05 0.11 0.00
3.8: 0.55 0.03 0.02 0.00 0.06 0.10 0.00
4.0: 0.54 0.02 0.03 0.00 0.06 0.09 0.00
4.2: 0.58 0.02 0.04 0.00 0.07 0.10 0.00
4.4: 0.54 0.01 0.04 0.00 0.07 0.08 0.00
4.6: 0.63 0.01 0.05 0.00 0.08 0.10 0.00
4.8: 0.61 0.01 0.05 0.00 0.07 0.09 0.00
5.0: 0.61 0.01 0.05 0.00 0.07 0.09 0.00
5.2: 0.59 0.01 0.06 0.00 0.05 0.09 0.00
5.4: 0.63 0.01 0.07 0.00 0.06 0.10 0.00
5.6: 0.60 0.01 0.07 0.00 0.06 0.09 0.00
5.8: 0.45 0.01 0.05 0.00 0.04 0.07 0.00
6.0: 0.41 0.00 0.04 0.00 0.03 0.06 0.00
6.2: 0.41 0.00 0.04 0.00 0.03 0.06 0.00
6.4: 0.36 0.00 0.03 0.00 0.03 0.05 0.00

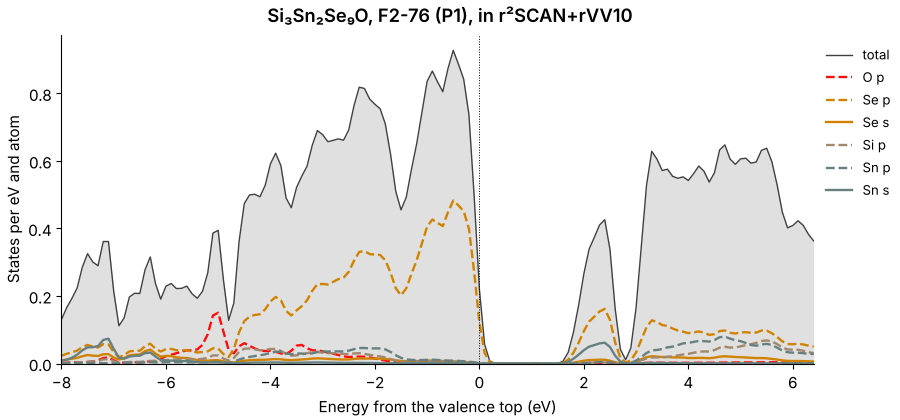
Density of states of F2-76, smeared by 0.1 eV. The gap on the k-mesh is 1.74 eV. The valence top has most weight on Se p, and the conduction bottom on Se p. No bands along a path were calculated for this cell of 60 atoms.
